# The orderings of SrLi2ThO4 on framework F1

The nominal charges in SrLi2ThO4 are Sr +2, Li +1, Th +4 and O -2. This lists ways in which its elements can be arranged on one framework, each relaxed, atoms and cell together. These energies come from the open learned potential PET-OMat (pet-omat-s v1.0.0), an open potential that learned PBE, not from DFT, and are for static structures at zero pressure.

Framework F1 was taken from state S4. In its cell of 64 atoms, Sr and Th share sites, which gives 12870 arrangements. With the shared sites taken as alike it has space group P21/c, and 16 symmetry operations map the cell on itself. Symmetry leaves 829 distinct ones, and all were relaxed.

The mean cell, in Å and degrees: a 5.889, b 11.848, c 13.733, α 64.7, β 84.9, γ 78.0
Its other atoms, in fractional coordinates:
Li 0.152 0.006 0.821
Li 0.840 0.749 0.678
Li 0.155 0.699 0.929
Li 0.845 0.049 0.570
Li 0.158 0.253 0.320
Li 0.849 0.988 0.179
Li 0.149 0.955 0.429
Li 0.843 0.301 0.068
Li 0.143 0.518 0.817
Li 0.855 0.233 0.681
Li 0.158 0.196 0.929
Li 0.848 0.546 0.568
Li 0.146 0.766 0.319
Li 0.851 0.485 0.181
Li 0.155 0.450 0.431
Li 0.844 0.803 0.070
O 0.413 0.812 0.881
O 0.580 0.681 0.633
O 0.063 0.016 0.686
O 0.928 0.930 0.936
O 0.069 0.824 0.565
O 0.934 0.734 0.815
O 0.412 0.071 0.871
O 0.584 0.937 0.621
O 0.414 0.062 0.376
O 0.587 0.934 0.128
O 0.065 0.266 0.183
O 0.933 0.174 0.433
O 0.061 0.076 0.063
O 0.937 0.983 0.312
O 0.416 0.317 0.367
O 0.580 0.190 0.115
O 0.420 0.314 0.879
O 0.586 0.184 0.631
O 0.062 0.514 0.685
O 0.929 0.430 0.933
O 0.065 0.326 0.565
O 0.930 0.239 0.815
O 0.415 0.568 0.871
O 0.578 0.440 0.621
O 0.420 0.560 0.378
O 0.582 0.433 0.128
O 0.063 0.762 0.186
O 0.935 0.673 0.435
O 0.066 0.574 0.065
O 0.937 0.486 0.313
O 0.414 0.813 0.369
O 0.580 0.686 0.122
The shared sites:
1 0.698 0.954 0.784
2 0.296 0.802 0.714
3 0.698 0.615 0.965
4 0.298 0.138 0.535
5 0.702 0.200 0.284
6 0.296 0.048 0.214
7 0.700 0.862 0.464
8 0.296 0.388 0.033
9 0.701 0.455 0.783
10 0.297 0.299 0.714
11 0.701 0.113 0.964
12 0.294 0.640 0.535
13 0.703 0.699 0.286
14 0.297 0.547 0.216
15 0.704 0.359 0.465
16 0.297 0.887 0.035

Each line gives the elements on the shared sites in that order, the space group before relaxing if it isn't P1, the number of arrangements that symmetry makes the same as this one, the relaxed volume in Å³/atom, and the energy in meV per atom above the lowest state of SrLi2ThO4 that the search found. These are the 100 lowest of the 829, in no order.

Sr Sr Th Th Sr Th Sr Sr Th Sr Sr Th Th Sr Th Th, ×16, 13.21, +22.8
Sr Th Th Th Sr Th Sr Sr Th Sr Sr Th Sr Sr Th Th, ×16, 13.22, +20.5
Th Th Sr Sr Th Th Sr Sr Th Sr Sr Th Sr Th Th Sr, P-1, ×8, 13.26, +18.8
Th Sr Sr Th Sr Th Sr Sr Th Th Th Sr Th Th Sr Sr, ×16, 13.21, +24.8
Sr Sr Th Sr Th Sr Th Th Sr Sr Th Th Th Sr Th Sr, ×16, 13.27, +23.9
Sr Th Sr Th Sr Th Sr Th Th Sr Sr Sr Th Th Sr Th, ×16, 13.19, +24.8
Sr Th Th Sr Sr Th Sr Sr Th Sr Th Th Sr Sr Th Th, ×16, 13.28, +24.8
Th Sr Sr Th Th Sr Th Sr Th Sr Th Sr Th Th Sr Sr, ×16, 13.19, +22.1
Th Th Sr Sr Th Sr Sr Th Sr Th Sr Th Th Th Sr Sr, ×16, 13.26, +20.5
Th Th Sr Sr Th Sr Sr Th Th Th Th Sr Th Sr Sr Sr, ×16, 13.30, +26.7
Sr Sr Th Th Th Th Sr Sr Sr Sr Th Th Sr Sr Th Th, P-1, ×8, 13.21, +23.3
Th Th Sr Sr Th Sr Th Th Sr Sr Th Th Sr Th Sr Sr, ×16, 13.12, +26.4
Sr Sr Th Th Sr Th Th Sr Sr Sr Th Th Sr Th Th Sr, ×8, 13.30, +25.5
Sr Th Th Th Sr Sr Th Th Sr Sr Th Th Sr Sr Sr Th, ×16, 13.31, +18.1
Sr Th Th Sr Th Th Sr Th Sr Sr Th Th Sr Sr Th Sr, ×16, 13.18, +26.7
Sr Th Sr Th Sr Sr Th Th Sr Th Th Sr Sr Th Sr Th, ×16, 13.19, +23.1
Th Th Sr Sr Sr Th Th Sr Th Sr Th Sr Th Th Sr Sr, ×16, 13.19, +26.0
Th Sr Sr Th Sr Sr Th Sr Th Th Th Sr Th Th Sr Sr, ×16, 13.14, +27.0
Th Th Sr Sr Th Th Sr Sr Th Sr Th Sr Th Sr Sr Th, ×16, 13.28, +26.7
Sr Sr Th Th Sr Sr Th Sr Th Sr Th Th Sr Th Th Sr, ×16, 13.22, +27.1
Th Sr Sr Th Sr Sr Th Th Th Th Th Sr Th Sr Sr Sr, ×16, 13.21, +25.1
Sr Sr Th Th Sr Sr Th Sr Sr Th Th Th Sr Sr Th Th, ×16, 13.29, +20.5
Th Th Sr Th Sr Th Th Sr Th Sr Sr Sr Th Th Sr Sr, ×16, 13.27, +21.4
Sr Sr Th Th Sr Th Th Th Sr Sr Th Th Sr Sr Th Sr, ×16, 13.29, +14.8
Th Sr Sr Th Sr Sr Th Th Th Sr Th Sr Sr Th Th Sr, ×16, 13.18, +26.4
Th Th Sr Th Th Th Sr Th Sr Th Sr Sr Th Sr Sr Sr, ×16, 13.26, +26.2
Th Th Th Sr Sr Th Sr Sr Sr Th Th Sr Th Th Sr Sr, ×16, 13.30, +25.8
Th Sr Sr Sr Th Sr Th Th Sr Th Th Th Sr Th Sr Sr, P-1, ×8, 13.18, +22.4
Sr Th Sr Th Th Th Sr Sr Th Sr Sr Sr Sr Th Th Th, ×16, 13.16, +26.8
Th Th Sr Sr Sr Th Sr Th Sr Th Sr Th Th Th Sr Sr, ×16, 13.21, +19.5
Th Sr Sr Th Sr Th Th Sr Th Sr Th Sr Th Th Sr Sr, ×16, 13.16, +24.8
Th Sr Th Sr Th Sr Th Sr Th Sr Th Sr Th Sr Th Sr, Pc, ×2, 13.11, +26.3
Th Th Sr Sr Th Th Sr Th Th Sr Th Sr Th Sr Sr Sr, ×16, 13.30, +23.0
Sr Th Sr Th Sr Th Th Sr Th Sr Sr Sr Sr Th Th Th, ×16, 13.21, +25.9
Th Th Sr Th Th Th Sr Th Th Sr Sr Sr Th Sr Sr Sr, ×16, 13.19, +26.3
Sr Sr Th Sr Sr Th Th Th Sr Sr Th Th Th Sr Th Sr, ×16, 13.31, +24.7
Th Sr Sr Th Th Sr Sr Sr Th Th Th Sr Th Th Sr Sr, ×16, 13.19, +24.9
Th Sr Th Th Sr Sr Th Th Sr Sr Th Th Sr Sr Th Sr, ×16, 13.30, +13.3
Sr Th Th Sr Sr Th Sr Sr Th Sr Sr Th Th Sr Th Th, ×16, 13.19, +24.5
Sr Sr Sr Th Th Sr Th Sr Th Sr Th Sr Sr Th Th Th, ×16, 13.21, +27.0
Th Th Th Sr Th Sr Sr Sr Sr Th Th Sr Th Th Sr Sr, ×16, 13.26, +22.6
Th Sr Sr Th Th Sr Th Th Sr Th Th Sr Th Sr Sr Sr, ×16, 13.18, +26.5
Sr Th Sr Sr Sr Th Sr Sr Th Th Sr Sr Th Th Th Th, ×16, 13.23, +26.9
Th Sr Th Th Sr Sr Th Th Sr Sr Th Sr Sr Th Th Sr, ×16, 13.20, +25.8
Sr Sr Th Th Sr Th Th Sr Sr Sr Th Sr Sr Th Th Th, ×16, 13.30, +26.0
Th Th Sr Sr Th Sr Sr Th Sr Th Th Th Sr Th Sr Sr, ×16, 13.16, +23.1
Sr Sr Th Th Sr Sr Sr Th Sr Th Th Th Th Sr Sr Th, ×16, 13.26, +25.5
Th Th Sr Sr Th Th Sr Sr Sr Th Sr Th Sr Th Th Sr, ×16, 13.28, +20.3
Th Th Sr Sr Th Th Th Sr Th Sr Sr Sr Th Sr Th Sr, ×16, 13.28, +23.9
Sr Sr Th Th Sr Th Sr Sr Sr Th Sr Th Th Sr Th Th, ×16, 13.27, +25.6
Sr Sr Th Th Th Sr Th Th Sr Sr Th Th Sr Sr Th Sr, ×16, 13.22, +19.8
Th Th Sr Sr Th Th Sr Sr Th Sr Sr Th Sr Sr Th Th, ×16, 13.20, +23.8
Th Th Sr Sr Th Sr Sr Th Th Sr Sr Th Th Th Sr Sr, ×16, 13.21, +25.7
Sr Sr Sr Th Sr Sr Th Th Th Sr Th Th Th Sr Sr Th, ×16, 13.27, +25.5
Sr Sr Th Th Sr Th Sr Sr Th Sr Th Th Sr Sr Th Th, ×16, 13.24, +20.6
Sr Th Sr Th Sr Th Sr Th Sr Th Sr Sr Th Th Sr Th, ×16, 13.20, +24.6
Th Th Sr Sr Th Sr Sr Sr Sr Th Sr Th Th Th Sr Th, ×16, 13.19, +26.5
Sr Sr Th Th Sr Th Sr Th Sr Th Th Th Sr Sr Th Sr, ×16, 13.19, +25.1
Sr Sr Th Th Sr Sr Th Th Sr Sr Th Th Sr Sr Th Th, P-1, ×2, 13.31, -0.3
Th Sr Sr Th Sr Sr Th Th Sr Th Th Sr Th Sr Sr Th, ×16, 13.26, +25.2
Sr Sr Th Th Sr Sr Th Sr Sr Th Th Th Th Sr Sr Th, ×16, 13.20, +26.4
Th Th Th Sr Sr Th Sr Th Th Sr Sr Sr Th Sr Th Sr, ×16, 13.20, +24.5
Th Th Sr Sr Th Th Sr Th Th Sr Sr Sr Th Sr Th Sr, ×16, 13.16, +21.3
Th Th Sr Sr Sr Th Sr Th Sr Th Sr Th Sr Sr Th Th, ×16, 13.21, +25.2
Th Sr Sr Th Sr Sr Th Th Th Sr Th Sr Th Th Sr Sr, ×16, 13.18, +24.3
Th Sr Th Sr Th Sr Th Th Sr Sr Th Sr Th Sr Th Sr, ×16, 13.21, +26.9
Sr Th Sr Th Sr Th Th Sr Th Sr Th Sr Sr Th Sr Th, ×16, 13.16, +26.0
Sr Th Sr Th Sr Sr Th Th Th Sr Sr Sr Sr Th Th Th, ×16, 13.19, +25.8
Sr Th Sr Th Th Th Sr Sr Th Sr Sr Sr Th Th Sr Th, ×16, 13.16, +24.8
Sr Th Sr Th Sr Sr Th Th Th Th Th Sr Sr Th Sr Sr, ×16, 13.20, +26.1
Sr Th Sr Th Sr Th Sr Sr Th Th Sr Sr Th Th Sr Th, ×16, 13.24, +19.4
Sr Th Th Th Sr Th Sr Sr Th Sr Sr Th Th Sr Sr Th, ×16, 13.19, +27.0
Th Th Sr Sr Sr Th Sr Th Th Th Sr Sr Th Sr Th Sr, P-1, ×8, 13.23, +19.7
Sr Sr Th Th Sr Th Sr Th Sr Sr Th Th Sr Sr Th Th, ×16, 13.22, +16.5
Th Sr Sr Sr Th Th Sr Th Sr Sr Th Th Sr Th Th Sr, ×16, 13.22, +26.7
Th Th Sr Sr Th Sr Sr Sr Th Sr Sr Th Sr Th Th Th, ×16, 13.17, +24.1
Th Th Sr Sr Th Sr Sr Th Sr Th Sr Th Sr Th Th Sr, ×16, 13.26, +26.8
Th Th Sr Sr Th Th Sr Sr Sr Th Th Th Sr Th Sr Sr, ×16, 13.20, +23.2
Th Sr Sr Sr Th Th Sr Sr Sr Th Th Th Th Th Sr Sr, ×16, 13.25, +26.6
Sr Sr Th Th Sr Sr Th Sr Th Th Th Sr Sr Sr Th Th, ×16, 13.26, +23.6
Th Sr Sr Sr Th Sr Th Th Th Sr Th Sr Th Sr Th Sr, ×16, 13.15, +27.0
Th Th Sr Th Sr Th Sr Th Th Sr Sr Sr Th Th Sr Sr, ×16, 13.24, +20.3
Th Th Sr Sr Th Sr Sr Th Sr Th Sr Th Sr Sr Th Th, ×16, 13.17, +26.7
Sr Sr Th Th Th Sr Th Th Sr Sr Th Th Th Sr Sr Sr, ×16, 13.26, +22.8
Sr Sr Th Th Sr Sr Sr Th Th Sr Sr Th Th Sr Th Th, ×16, 13.15, +25.7
Th Sr Th Th Sr Th Sr Th Sr Sr Th Th Th Sr Sr Sr, ×16, 13.18, +26.5
Th Sr Sr Th Sr Th Sr Sr Th Th Sr Sr Th Th Th Sr, ×16, 13.21, +26.1
Th Sr Sr Sr Sr Th Th Th Sr Sr Th Th Sr Th Th Sr, ×16, 13.22, +25.5
Th Th Sr Sr Sr Th Sr Th Th Sr Th Sr Th Th Sr Sr, P-1, ×8, 13.32, +22.8
Th Sr Sr Sr Sr Th Sr Th Sr Th Sr Th Th Th Th Sr, ×16, 13.23, +24.7
Th Th Sr Sr Th Sr Th Sr Sr Th Sr Th Th Th Sr Sr, P-1, ×8, 13.32, +25.1
Th Th Sr Sr Th Th Sr Sr Th Th Sr Sr Sr Sr Th Th, P-1, ×8, 13.25, +24.0
Sr Th Sr Th Th Th Sr Sr Th Sr Th Sr Sr Th Sr Th, ×16, 13.20, +26.4
Th Sr Sr Th Sr Th Th Th Sr Th Sr Sr Th Sr Th Sr, ×16, 13.19, +25.6
Sr Sr Th Th Sr Sr Th Th Sr Sr Sr Th Th Sr Th Th, ×16, 13.25, +18.9
Sr Sr Th Th Sr Th Th Sr Sr Sr Th Th Th Sr Sr Th, P-1, ×8, 13.30, +22.8
Sr Sr Th Th Th Sr Sr Th Sr Sr Th Th Sr Sr Th Th, ×16, 13.27, +15.0
Th Th Th Sr Sr Th Sr Th Sr Th Sr Sr Th Sr Th Sr, ×16, 13.16, +25.0
Th Sr Sr Th Sr Sr Th Th Sr Th Th Sr Th Th Sr Sr, P-1, ×8, 13.18, +20.9
Sr Th Sr Sr Th Th Sr Sr Th Th Sr Sr Th Sr Th Th, ×16, 13.21, +23.6

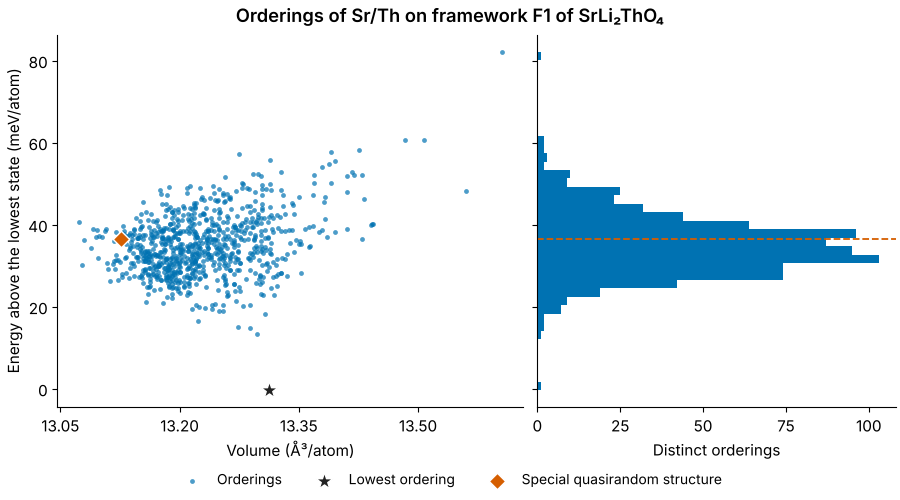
The 829 distinct orderings of Sr/Th in the 64-atom cell of framework F1 lie from -0.3 to +82.2 meV/atom once relaxed. The special quasirandom structure lies at +36.5. The mean over all arrangements is +35.0.
